# Field gradients at the nuclei: Sc3Si2As3F32, polymorph S1

The nominal charges in Sc3Si2As3F32 are Sc +3, Si +4, As +5 and F -1.

A nucleus with a spin above 1/2 isn't spherical, so its energy depends on its direction in the gradient of the electric field at its site. That gradient is a traceless tensor, zero at a cubic site, and comes mostly from the atom's own p and d electrons close to the nucleus. It is therefore a sensitive mark of how a site is bonded. Its principal values are ordered so that |Vxx| ≤ |Vyy| ≤ |Vzz|, and it is described by Vzz and the asymmetry η = |Vxx − Vyy|/|Vzz|. The sign of Vzz means little where η is near 1.

VASP finds the tensor from the all-electron density that the PAW method rebuilds inside each atom. The structures are held as they were relaxed in r²SCAN+rVV10, and the dispersion term, which hardly touches the density, is left out here. Each run is made in r²SCAN and again in LAK, a meta-GGA of another design, and the difference is the error bar. Each functional has its own zero of total energy, so the two energies can't be compared. The bar shows how far a value hangs on the functional, and leaves out the error of the structure, vibrations and spin–orbit coupling. Like atoms' values are averaged. A gradient under 0.005×10²¹ V/m² is within the numerical noise, and gets no η or coupling.

The coupling C_Q = eQVzz/h sets the levels of H = h C_Q [3Iz² − I(I + 1) + η(Ix² − Iy²)]/(4I(2I − 1)), whose transitions in no magnetic field are the lines of quadrupole resonance. Nuclear constants, which are inputs: ⁴⁵Sc, spin 7/2, Q = -220 mb; ⁷⁵As, spin 3/2, Q = 311 mb. The usual NMR nuclei of F, Si have no quadrupole moment, so their gradients split no NMR line.

Polymorph S1 has the space group P1 and 40 atoms in its cell.

For reference, AsF5, ScF3 and SiF4 are relaxed in the same way and put through the same calculation. They made up the lowest mixture of competing phases at 0 K in the learned potential of the structure search. DFT may favour another mixture, so a sample that split could hold other phases, with other spectra.

## Sc3Si2As3F32, polymorph S1

Within 0.02 Å its space group is P1, and its cell of 40 atoms has these vectors in Å, which fix x, y and z: a₁ = (7.3033, 0.0877, 0.0041); a₂ = (2.2672, 7.3738, -0.0162); a₃ = (3.4845, 1.6600, 10.4817). Each atom's number in VASP's tables for this cell (a supercell has its own), its site and its fractional coordinates are:

```
  1 F1    0.46626 0.70752 0.79393
  2 F2    0.24919 0.93550 0.15166
  3 F3    0.75425 0.39474 0.67484
  4 F4    0.61117 0.52045 0.39264
  5 F5    0.32099 0.97844 0.66418
  6 F6    0.27784 0.33154 0.51080
  7 F7    0.35945 0.83172 0.42460
  8 F8    0.32167 0.19983 0.29360
  9 F9    0.43448 0.52267 0.60738
 10 F10   0.84469 0.64274 0.04779
 11 F11   0.93682 0.41704 0.44141
 12 F12   0.69888 0.68762 0.52742
 13 F13   0.04688 0.77241 0.37219
 14 F14   0.89649 0.93321 0.15329
 15 F15   0.02444 0.22524 0.05792
 16 F16   0.94642 0.11772 0.29773
 17 F17   0.17967 0.51060 0.89537
 18 F18   0.95762 0.81441 0.82317
 19 F19   0.67889 0.23601 0.53619
 20 F20   0.03771 0.69357 0.59232
 21 F21   0.61436 0.01663 0.43355
 22 F22   0.03677 0.05114 0.52686
 23 F23   0.34778 0.52427 0.27532
 24 F24   0.15188 0.45381 0.16292
 25 F25   0.62984 0.29236 0.18328
 26 F26   0.44397 0.22223 0.05638
 27 F27   0.46481 0.55005 0.04009
 28 F28   0.85506 0.51584 0.85321
 29 F29   0.19275 0.94390 0.90580
 30 F30   0.66883 0.92193 0.68486
 31 F31   0.54554 0.88945 0.92064
 32 F32   0.39567 0.16387 0.78240
 33 Si1   0.03055 0.05064 0.16092
 34 Si2   0.95805 0.62048 0.90613
 35 Sc1   0.85431 0.92047 0.50528
 36 Sc2   0.27146 0.60089 0.45278
 37 Sc3   0.31790 0.07638 0.47736
 38 As1   0.69572 0.45806 0.53381
 39 As2   0.42541 0.93216 0.80561
 40 As3   0.39973 0.37703 0.15391
```

| Site | Atoms in the cell | Neighbours (within 1.2 times either atom's nearest, as they are or scaled by covalent radii, with no atom but hydrogen between; a cation among anions lists only those) |
| --- | --- | --- |
| F1 | 1 | 1 As at 1.70 Å |
| F2 | 1 | 1 Si at 1.56 Å |
| F3 | 1 | 1 As at 1.69 Å |
| F4 | 1 | 1 As at 1.78 Å; 1 Sc at 2.28 Å |
| F5 | 1 | 1 As at 1.88 Å; 1 Sc at 2.05 Å |
| F6 | 1 | 2 Sc at 2.00–2.02 Å |
| F7 | 1 | 2 Sc at 2.00–2.01 Å |
| F8 | 1 | 1 As at 1.89 Å; 1 Sc at 2.05 Å |
| F9 | 1 | 1 As at 1.79 Å; 1 Sc at 2.27 Å |
| F10 | 1 | 1 Si at 1.56 Å |
| F11 | 1 | 1 As at 1.71 Å |
| F12 | 1 | 1 As at 1.76 Å; 1 Sc at 2.33 Å |
| F13 | 1 | 2 Sc at 2.00–2.07 Å; 1 F at 2.38 Å |
| F14 | 1 | 1 Si at 1.55 Å |
| F15 | 1 | 1 Si at 1.55 Å |
| F16 | 1 | 1 Si at 1.60 Å; 1 Sc at 2.48 Å |
| F17 | 1 | 1 Si at 1.56 Å |
| F18 | 1 | 1 Si at 1.57 Å |
| F19 | 1 | 1 As at 1.75 Å; 1 Sc at 2.43 Å |
| F20 | 1 | 2 Sc at 1.99–2.10 Å; 1 F at 2.38 Å |
| F21 | 1 | 2 Sc at 1.99–2.02 Å |
| F22 | 1 | 2 Sc at 2.00–2.01 Å |
| F23 | 1 | 1 As at 1.84 Å; 1 Sc at 2.06 Å |
| F24 | 1 | 1 As at 1.70 Å |
| F25 | 1 | 1 As at 1.71 Å |
| F26 | 1 | 1 As at 1.69 Å |
| F27 | 1 | 1 As at 1.69 Å |
| F28 | 1 | 1 Si at 1.56 Å |
| F29 | 1 | 1 As at 1.70 Å |
| F30 | 1 | 1 As at 1.86 Å; 1 Sc at 2.04 Å |
| F31 | 1 | 1 As at 1.69 Å |
| F32 | 1 | 1 As at 1.70 Å |
| Si1 | 1 | 4 F at 1.55–1.60 Å |
| Si2 | 1 | 4 F at 1.56–1.57 Å |
| Sc1 | 1 | 8 F at 2.00–2.48 Å |
| Sc2 | 1 | 7 F at 1.99–2.28 Å |
| Sc3 | 1 | 6 F at 1.99–2.05 Å |
| As1 | 1 | 6 F at 1.69–1.79 Å |
| As2 | 1 | 6 F at 1.69–1.88 Å |
| As3 | 1 | 6 F at 1.69–1.89 Å |

The main run is in r²SCAN, on a 4×3×2 mesh of k-points. Its settings, its last cycles and its gradients are:

```
ENCUT = 600
LASPH = True
EDIFF = 8e-06
ISMEAR = 0
SIGMA = 0.03
METAGGA = R2SCAN
LEFG = True

       N       E                     dE             d eps       ncg     rms          rms(c)
DAV:   8    -0.326698652501E+03    0.23277E-04   -0.48706E-05  6136   0.831E-02    0.941E-03
DAV:   9    -0.326698640036E+03    0.12465E-04   -0.66412E-05  5920   0.542E-02    0.581E-03
DAV:  10    -0.326698642139E+03   -0.21029E-05   -0.12551E-05  4072   0.327E-02
   1 F= -.32669864E+03 E0= -.32669864E+03  d E =-.136937E-24

Electric field gradients (V/A^2)
---------------------------------------------------------------------
 ion       V_xx      V_yy      V_zz      V_xy      V_xz      V_yz
---------------------------------------------------------------------
   1    -109.527   224.251  -114.724    50.373     2.883    19.475
   2      64.868    -4.971   -59.896   -80.102    -2.830     7.935
   3     -34.836  -110.395   145.231   -26.608   137.525   -43.651
   4      31.372  -110.659    79.288   -28.977   119.312   -22.460
   5      -1.670   -90.923    92.594    -9.195   111.707   -16.226
   6     -26.860    58.922   -32.062    18.893    -8.754    -5.658
   7     -30.471    47.923   -17.453    41.017     3.919     0.432
   8     -71.616   -11.456    83.072    35.710   -34.051  -108.202
   9     125.534   -82.313   -43.221   -89.131   -69.797    30.569
  10     -52.245   -46.674    98.919    -6.393   -32.689    40.435
  11      97.748   -86.920   -10.828   -60.004  -142.003    45.783
  12     -55.701   164.624  -108.922   104.219    -5.370    -8.236
  13       8.774     6.070   -14.844   -37.261     6.610    12.726
  14      58.148    -3.099   -55.049    82.513     4.654     6.190
  15     -61.917    33.395    28.522    -0.536     2.834   -90.187
  16     -72.010   -33.679   105.689     6.290    -3.820    56.613
  17      66.641   -12.585   -54.056   -76.584    -9.103    10.201
  18     -58.416    58.854    -0.437    14.225   -10.295   -81.601
  19     -68.769   179.689  -110.920    85.970    -9.399     2.431
  20       0.345    12.409   -12.753   -41.340   -13.021     0.195
  21      56.589   -40.661   -15.927   -34.305     6.800    -2.146
  22      54.809   -31.003   -23.806    36.704    -5.393     5.532
  23     -89.708    33.063    56.644    45.647    33.397   125.076
  24     189.599   -74.452  -115.147  -105.945   -12.402     2.078
  25     178.620   -78.112  -100.508  -103.449    50.001   -18.795
  26     -96.567    79.366    17.201    56.133    40.795   154.139
  27     -86.462    28.077    58.385    57.907   -65.652  -151.628
  28      36.971    -1.515   -35.456    70.704    45.681    32.939
  29      76.722  -107.286    30.563   -33.192  -153.063    28.779
  30      38.374   -93.947    55.573   -27.051  -121.361    32.307
  31      49.469  -109.411    59.941   -19.776   162.506   -13.643
  32    -110.250   219.187  -108.936    45.508    -5.941   -41.918
  33     -13.068    -3.173    16.241    -1.807    -0.145    14.774
  34      -0.743     2.499    -1.755    -0.740     1.499    -2.502
  35     -32.964    24.368     8.596    22.970    -7.106   -22.863
  36      29.573   -39.903    10.330     0.705    11.284    -5.312
  37     -12.473   -11.441    23.914   -13.110     8.753    -8.394
  38      -5.454    33.948   -28.495     9.440   -15.432     2.546
  39      24.729   -85.808    61.079   -16.247    -6.236     5.087
  40     -56.164    -0.913    57.077    22.815    -3.346     0.679
```

For an error bar it is repeated in LAK, on a 4×3×2 mesh of k-points. Its settings, its last cycles and its gradients are:

```
ENCUT = 600
LASPH = True
EDIFF = 8e-06
ISMEAR = 0
SIGMA = 0.03
METAGGA = LAK
LEFG = True

       N       E                     dE             d eps       ncg     rms          rms(c)
DAV:  11    -0.150051720087E+03   -0.20545E-04   -0.56867E-05  6480   0.438E-02    0.620E-03
DAV:  12    -0.150051737044E+03   -0.16957E-04   -0.76519E-06  3640   0.333E-02    0.300E-03
DAV:  13    -0.150051744282E+03   -0.72378E-05   -0.24782E-06  3576   0.173E-02
   1 F= -.15005174E+03 E0= -.15005174E+03  d E =-.724774E-14

Electric field gradients (V/A^2)
---------------------------------------------------------------------
 ion       V_xx      V_yy      V_zz      V_xy      V_xz      V_yz
---------------------------------------------------------------------
   1    -106.017   217.193  -111.176    48.846     2.809    19.478
   2      64.854    -4.650   -60.205   -80.332    -2.813     8.127
   3     -33.707  -106.943   140.651   -25.527   133.104   -41.971
   4      29.733  -107.071    77.338   -27.383   116.749   -22.114
   5      -0.992   -86.282    87.274    -8.713   106.987   -14.855
   6     -22.871    52.418   -29.547    16.259    -8.867    -5.128
   7     -29.285    42.414   -13.130    37.893     4.761    -0.205
   8     -67.621   -10.354    77.974    34.420   -33.497  -103.356
   9     121.678   -79.110   -42.568   -86.427   -68.685    29.768
  10     -52.165   -46.762    98.928    -5.973   -32.690    40.447
  11      94.621   -84.218   -10.404   -57.858  -137.220    44.397
  12     -54.000   158.627  -104.627   100.392    -5.097    -7.617
  13       9.894     6.337   -16.232   -33.725     5.533    11.499
  14      58.274    -2.839   -55.435    82.977     4.615     6.529
  15     -62.194    33.538    28.656    -0.636     2.779   -90.530
  16     -71.099   -33.861   104.960     6.200    -3.705    57.333
  17      66.708   -12.559   -54.149   -76.499    -9.037    10.173
  18     -58.203    58.527    -0.324    14.252   -10.288   -81.757
  19     -66.596   173.078  -106.483    83.232    -9.298     2.211
  20       1.712    12.964   -14.675   -37.794   -11.684     0.505
  21      50.737   -37.323   -13.414   -31.988     6.039    -1.707
  22      48.768   -29.097   -19.671    34.581    -4.392     4.763
  23     -85.382    32.450    52.933    44.308    31.832   119.445
  24     183.746   -72.088  -111.658  -102.524   -12.462     2.029
  25     172.885   -75.764   -97.121  -100.083    48.808   -18.410
  26     -93.115    76.918    16.198    54.663    39.738   149.144
  27     -83.158    27.295    55.863    55.681   -63.365  -146.578
  28      37.262    -1.981   -35.281    70.801    45.888    32.972
  29      74.175  -103.476    29.301   -31.776  -148.136    27.768
  30      37.888   -89.649    51.761   -25.749  -116.179    30.834
  31      47.992  -105.461    57.469   -19.337   157.101   -13.216
  32    -107.073   212.432  -105.360    44.209    -6.004   -41.190
  33     -13.472    -3.253    16.725    -1.873    -0.138    15.114
  34      -0.748     2.577    -1.828    -0.747     1.520    -2.562
  35     -33.412    25.250     8.163    23.296    -7.498   -23.503
  36      30.175   -40.213    10.038     0.331    11.508    -5.186
  37     -12.472   -11.360    23.831   -13.142     8.905    -8.534
  38      -5.937    35.032   -29.096     9.856   -16.376     2.761
  39      25.101   -87.823    62.722   -16.528    -6.465     5.252
  40     -57.538    -1.127    58.664    23.338    -3.372     0.533
```

At As2, atom 39 of the table, the tensor's principal values are 25.73, 62.53 and -88.26 V/Å². As 1 V/Å² is 10²⁰ V/m², Vzz = -8.826×10²¹ V/m², and η = |2.573 − (6.253)|/8.826 = 0.42. Its coupling is C_Q = eQVzz/h = 0.02418 × (311) × (-8.826) = -66.373 MHz.

| Site | Atoms | Vzz (10²¹ V/m²) | η |
| --- | --- | --- | --- |
| F1 | 1 | +23.280 ± 0.724 | 0.00 ± <0.01 |
| F2 | 1 | +11.759 ± 0.030 | 0.09 ± <0.01 |
| F3 | 1 | +22.729 ± 0.734 | 0.05 ± <0.01 |
| F4 | 1 | +18.140 ± 0.453 | 0.28 ± 0.01 |
| F5 | 1 | +16.804 ± 0.797 | 0.10 ± 0.01 |
| F6 | 1 | +6.347 ± 0.714 | 0.23 ± 0.04 |
| F7 | 1 | +6.551 ± 0.674 | 0.48 ± 0.09 |
| F8 | 1 | +16.371 ± 0.765 | 0.13 ± 0.01 |
| F9 | 1 | +18.399 ± 0.501 | 0.26 ± 0.01 |
| F10 | 1 | +11.597 ± 0.003 | 0.04 ± 0.01 |
| F11 | 1 | +21.435 ± 0.712 | 0.04 ± <0.01 |
| F12 | 1 | +20.640 ± 0.760 | 0.06 ± <0.01 |
| F13 | 1 | +4.500 ± 0.284 | 0.69 ± 0.08 |
| F14 | 1 | +11.585 ± 0.062 | 0.06 ± <0.01 |
| F15 | 1 | +12.121 ± 0.048 | 0.04 ± <0.01 |
| F16 | 1 | +12.580 ± 0.021 | 0.18 ± 0.01 |
| F17 | 1 | +11.427 ± 0.003 | 0.08 ± <0.01 |
| F18 | 1 | +11.778 ± 0.003 | 0.02 ± <0.01 |
| F19 | 1 | +20.654 ± 0.739 | 0.12 ± <0.01 |
| F20 | 1 | +4.938 ± 0.277 | 0.58 ± 0.10 |
| F21 | 1 | +6.808 ± 0.642 | 0.51 ± 0.03 |
| F22 | 1 | +6.847 ± 0.649 | 0.37 ± 0.05 |
| F23 | 1 | +18.182 ± 0.821 | 0.16 ± <0.01 |
| F24 | 1 | +22.730 ± 0.707 | 0.03 ± <0.01 |
| F25 | 1 | +22.391 ± 0.708 | 0.03 ± <0.01 |
| F26 | 1 | +22.066 ± 0.705 | 0.04 ± <0.01 |
| F27 | 1 | +22.057 ± 0.769 | 0.01 ± <0.01 |
| F28 | 1 | +11.244 ± 0.024 | 0.03 ± <0.01 |
| F29 | 1 | +21.443 ± 0.714 | 0.06 ± <0.01 |
| F30 | 1 | +17.522 ± 0.775 | 0.15 ± <0.01 |
| F31 | 1 | +21.899 ± 0.742 | 0.05 ± <0.01 |
| F32 | 1 | +23.064 ± 0.693 | 0.01 ± <0.01 |
| Si1 | 1 | +2.424 ± 0.064 | 0.15 ± <0.01 |
| Si2 | 1 | +0.402 ± 0.010 | 0.68 ± 0.01 |
| Sc1 | 1 | +4.725 ± 0.122 | 0.74 ± 0.02 |
| Sc2 | 1 | -4.051 ± 0.026 | 0.72 ± 0.02 |
| Sc3 | 1 | +2.916 ± 0.009 | 0.72 ± 0.01 |
| As1 | 1 | -3.684 ± 0.141 | 0.96 ± 0.01 |
| As2 | 1 | -8.826 ± 0.205 | 0.42 ± 0.01 |
| As3 | 1 | -6.446 ± 0.157 | 0.77 ± 0.01 |

| Site | Nucleus | C_Q (MHz) | Lines with no applied or hyperfine field (MHz) |
| --- | --- | --- | --- |
| Sc1 | ⁴⁵Sc | -25.13 ± 0.65 | 3.85, 3.26, 5.07 |
| Sc2 | ⁴⁵Sc | +21.55 ± 0.14 | 3.24, 2.80, 4.36 |
| Sc3 | ⁴⁵Sc | -15.51 ± 0.05 | 2.34, 2.01, 3.14 |
| As1 | ⁷⁵As | -27.71 ± 1.06 | 15.84 |
| As2 | ⁷⁵As | -66.4 ± 1.5 | 34.1 |
| As3 | ⁷⁵As | -48.5 ± 1.2 | 26.5 |

## AsF5, a competing phase

Within 0.02 Å its space group is P63/mmc, and its cell of 12 atoms has these vectors in Å, which fix x, y and z: a₁ = (5.5689, 0.0000, 0.0000); a₂ = (-2.7845, 4.8228, 0.0000); a₃ = (0.0000, 0.0000, 6.1226). Each atom's number in VASP's tables for this cell (a supercell has its own), its site and its fractional coordinates are:

```
  1 F1    0.33333 0.66667 0.03123
  2 F1    0.66667 0.33333 0.53123
  3 F2    0.15939 0.31879 0.75000
  4 F2    0.84060 0.15940 0.25000
  5 F2    0.31879 0.15940 0.25000
  6 F2    0.68121 0.84060 0.75000
  7 F2    0.15939 0.84060 0.75000
  8 F2    0.84060 0.68121 0.25000
  9 F1    0.33333 0.66667 0.46877
 10 F1    0.66667 0.33333 0.96877
 11 As1   0.66667 0.33333 0.25000
 12 As1   0.33333 0.66667 0.75000
```

| Site | Atoms in the cell | Neighbours (within 1.2 times either atom's nearest, as they are or scaled by covalent radii, with no atom but hydrogen between; a cation among anions lists only those) |
| --- | --- | --- |
| F1 | 4 | 1 As at 1.72 Å |
| F2 | 6 | 1 As at 1.68 Å |
| As1 | 2 | 5 F at 1.68–1.72 Å |

The main run is in r²SCAN, on a 5×5×4 mesh of k-points. Its settings, its last cycles and its gradients are:

```
ENCUT = 600
LASPH = True
EDIFF = 2.4e-06
ISMEAR = 0
SIGMA = 0.03
METAGGA = R2SCAN
LEFG = True

       N       E                     dE             d eps       ncg     rms          rms(c)
DAV:   6    -0.868571525355E+02   -0.15329E-04   -0.21424E-05  2084   0.651E-02    0.466E-03
DAV:   7    -0.868571555619E+02   -0.30264E-05   -0.60896E-06  1607   0.221E-02    0.215E-03
DAV:   8    -0.868571552336E+02    0.32833E-06   -0.97883E-07  1140   0.125E-02
   1 F= -.86857155E+02 E0= -.86857155E+02  d E =-.595582E-15

Electric field gradients (V/A^2)
---------------------------------------------------------------------
 ion       V_xx      V_yy      V_zz      V_xy      V_xz      V_yz
---------------------------------------------------------------------
   1    -104.241  -104.243   208.484    -0.001    -0.000    -0.001
   2    -104.241  -104.243   208.484    -0.001    -0.000    -0.001
   3     -83.819   227.559  -143.740     0.002    -0.000    -0.000
   4     149.711    -5.970  -143.742  -134.824    -0.000    -0.000
   5     149.712    -5.972  -143.740   134.832    -0.000    -0.000
   6     149.711    -5.973  -143.739   134.830    -0.000    -0.000
   7     149.712    -5.970  -143.742  -134.824    -0.000    -0.000
   8     -83.818   227.556  -143.739     0.002    -0.000    -0.000
   9    -104.241  -104.243   208.484    -0.001    -0.000     0.000
  10    -104.241  -104.243   208.484    -0.001     0.000     0.000
  11      13.754    13.758   -27.511     0.002     0.000     0.000
  12      13.755    13.756   -27.511     0.003     0.000     0.000
```

For an error bar it is repeated in LAK, on a 5×5×4 mesh of k-points. Its settings, its last cycles and its gradients are:

```
ENCUT = 600
LASPH = True
EDIFF = 2.4e-06
ISMEAR = 0
SIGMA = 0.03
METAGGA = LAK
LEFG = True

       N       E                     dE             d eps       ncg     rms          rms(c)
DAV:   8    -0.146460261406E+02    0.58542E-05   -0.16796E-06  1372   0.235E-02    0.255E-03
DAV:   9    -0.146460294239E+02   -0.32833E-05   -0.88865E-07  1143   0.163E-02    0.585E-04
DAV:  10    -0.146460299244E+02   -0.50051E-06   -0.44112E-07  1140   0.694E-03
   1 F= -.14646030E+02 E0= -.14646030E+02  d E =-.296850E-28

Electric field gradients (V/A^2)
---------------------------------------------------------------------
 ion       V_xx      V_yy      V_zz      V_xy      V_xz      V_yz
---------------------------------------------------------------------
   1    -100.636  -100.636   201.272     0.000    -0.000    -0.001
   2    -100.636  -100.636   201.272     0.000    -0.000    -0.001
   3     -80.142   219.667  -139.525     0.003    -0.000    -0.000
   4     144.712    -5.185  -139.527  -129.815    -0.000    -0.000
   5     144.713    -5.188  -139.525   129.823    -0.000    -0.000
   6     144.712    -5.188  -139.524   129.821    -0.000    -0.000
   7     144.713    -5.185  -139.527  -129.815    -0.000    -0.000
   8     -80.141   219.665  -139.524     0.002    -0.000    -0.000
   9    -100.636  -100.636   201.272     0.000     0.000     0.000
  10    -100.636  -100.636   201.272     0.000     0.000     0.000
  11      13.450    13.454   -26.903     0.001     0.000     0.000
  12      13.451    13.452   -26.903     0.002     0.000     0.000
```

At As1, atom 11 of the table, the tensor's principal values are 13.75, 13.76 and -27.51 V/Å². As 1 V/Å² is 10²⁰ V/m², Vzz = -2.751×10²¹ V/m², and η = |1.375 − (1.376)|/2.751 = 0.00. Its coupling is C_Q = eQVzz/h = 0.02418 × (311) × (-2.751) = -20.688 MHz.

| Site | Atoms | Vzz (10²¹ V/m²) | η |
| --- | --- | --- | --- |
| F1 | 4 | +20.848 ± 0.721 | 0.00 ± <0.01 |
| F2 | 6 | +22.756 ± 0.789 | 0.26 ± 0.01 |
| As1 | 2 | -2.751 ± 0.061 | 0.00 ± <0.01 |

| Site | Nucleus | C_Q (MHz) | Lines with no applied or hyperfine field (MHz) |
| --- | --- | --- | --- |
| As1 | ⁷⁵As | -20.69 ± 0.46 | 10.34 |

## ScF3, a competing phase

Within 0.02 Å its space group is R-3c, and its cell of 8 atoms has these vectors in Å, which fix x, y and z: a₁ = (2.6364, 4.5664, 0.0000); a₂ = (-2.6364, 4.5664, 0.0000); a₃ = (0.0000, -3.0443, 4.7024). Each atom's number in VASP's tables for this cell (a supercell has its own), its site and its fractional coordinates are:

```
  1 F1    0.63690 0.25000 0.75000
  2 F1    0.25000 0.86310 0.75000
  3 F1    0.86310 0.63690 0.75000
  4 F1    0.36310 0.75000 0.25000
  5 F1    0.75000 0.13690 0.25000
  6 F1    0.13690 0.36310 0.25000
  7 Sc1   0.50000 0.50000 0.50000
  8 Sc1   0.00000 0.00000 0.00000
```

| Site | Atoms in the cell | Neighbours (within 1.2 times either atom's nearest, as they are or scaled by covalent radii, with no atom but hydrogen between; a cation among anions lists only those) |
| --- | --- | --- |
| F1 | 6 | 2 Sc at 2.01 Å |
| Sc1 | 2 | 6 F at 2.01 Å |

The main run is in r²SCAN, on a 5×5×5 mesh of k-points. Its settings, its last cycles and its gradients are:

```
ENCUT = 600
LASPH = True
EDIFF = 1.6e-06
ISMEAR = 0
SIGMA = 0.03
METAGGA = R2SCAN
LEFG = True

       N       E                     dE             d eps       ncg     rms          rms(c)
DAV:   6    -0.804051835586E+02    0.46061E-03   -0.16604E-03  2736   0.683E-01    0.352E-02
DAV:   7    -0.804051730062E+02    0.10552E-04   -0.26188E-04  3008   0.173E-01    0.365E-03
DAV:   8    -0.804051721797E+02    0.82652E-06   -0.11153E-05  2080   0.418E-02
   1 F= -.80405172E+02 E0= -.80405172E+02  d E =-.689792E-34

Electric field gradients (V/A^2)
---------------------------------------------------------------------
 ion       V_xx      V_yy      V_zz      V_xy      V_xz      V_yz
---------------------------------------------------------------------
   1      10.277   -10.541     0.264   -18.077    34.792   -20.086
   2      10.277   -10.541     0.264    18.077   -34.792   -20.086
   3     -21.029    20.768     0.261     0.000    -0.000    40.155
   4      10.277   -10.541     0.264   -18.077    34.792   -20.086
   5      10.277   -10.541     0.264    18.077   -34.792   -20.086
   6     -21.029    20.768     0.261    -0.000     0.000    40.155
   7       2.474     2.446    -4.920     0.000    -0.000     0.002
   8       2.474     2.446    -4.920    -0.000     0.000     0.002
```

For an error bar it is repeated in LAK, on a 5×5×5 mesh of k-points. Its settings, its last cycles and its gradients are:

```
ENCUT = 600
LASPH = True
EDIFF = 1.6e-06
ISMEAR = 0
SIGMA = 0.03
METAGGA = LAK
LEFG = True

       N       E                     dE             d eps       ncg     rms          rms(c)
DAV:   7    -0.500208309825E+02    0.10374E-05   -0.18418E-04  2960   0.191E-01    0.160E-02
DAV:   8    -0.500208292248E+02    0.17577E-05   -0.25383E-05  2600   0.897E-02    0.255E-03
DAV:   9    -0.500208297147E+02   -0.48981E-06   -0.14367E-06  1216   0.208E-02
   1 F= -.50020830E+02 E0= -.50020830E+02  d E =-.141589E-44

Electric field gradients (V/A^2)
---------------------------------------------------------------------
 ion       V_xx      V_yy      V_zz      V_xy      V_xz      V_yz
---------------------------------------------------------------------
   1       8.727    -9.308     0.581   -15.660    30.235   -17.456
   2       8.727    -9.308     0.581    15.660   -30.235   -17.456
   3     -18.393    17.814     0.579     0.000    -0.000    34.898
   4       8.727    -9.308     0.581   -15.660    30.235   -17.456
   5       8.727    -9.308     0.581    15.660   -30.235   -17.456
   6     -18.393    17.814     0.579     0.000     0.000    34.898
   7       2.480     2.449    -4.929     0.000    -0.000     0.001
   8       2.480     2.449    -4.929    -0.000     0.000     0.001
```

At Sc1, atom 7 of the table, the tensor's principal values are 2.45, 2.47 and -4.92 V/Å². As 1 V/Å² is 10²⁰ V/m², Vzz = -0.492×10²¹ V/m², and η = |0.245 − (0.247)|/0.492 = 0.01. Its coupling is C_Q = eQVzz/h = 0.02418 × (-220) × (-0.492) = 2.617 MHz.

| Site | Atoms | Vzz (10²¹ V/m²) | η |
| --- | --- | --- | --- |
| F1 | 6 | +5.195 ± 0.682 | 0.19 ± 0.01 |
| Sc1 | 2 | -0.492 ± 0.001 | 0.01 ± <0.01 |

| Site | Nucleus | C_Q (MHz) | Lines with no applied or hyperfine field (MHz) |
| --- | --- | --- | --- |
| Sc1 | ⁴⁵Sc | +2.62 ± <0.01 | 0.19, 0.37, 0.56 |

## SiF4, a competing phase

Within 0.02 Å its space group is I-43m, and its cell of 5 atoms has these vectors in Å, which fix x, y and z: a₁ = (-2.6114, 2.6114, 2.6114); a₂ = (2.6114, -2.6114, 2.6114); a₃ = (2.6114, 2.6114, -2.6114). Each atom's number in VASP's tables for this cell (a supercell has its own), its site and its fractional coordinates are:

```
  1 F1    0.65446 0.65446 0.65446
  2 F1    0.00000 0.34554 0.00000
  3 F1    0.00000 0.00000 0.34554
  4 F1    0.34554 0.00000 0.00000
  5 Si1   0.00000 0.00000 0.00000
```

| Site | Atoms in the cell | Neighbours (within 1.2 times either atom's nearest, as they are or scaled by covalent radii, with no atom but hydrogen between; a cation among anions lists only those) |
| --- | --- | --- |
| F1 | 4 | 1 Si at 1.56 Å |
| Si1 | 1 | 4 F at 1.56 Å |

The main run is in r²SCAN, on a 6×6×6 mesh of k-points. Its settings, its last cycles and its gradients are:

```
ENCUT = 600
LASPH = True
EDIFF = 1e-06
ISMEAR = 0
SIGMA = 0.03
METAGGA = R2SCAN
LEFG = True

       N       E                     dE             d eps       ncg     rms          rms(c)
DAV:   5    -0.380352170285E+02   -0.44682E-05   -0.73700E-05  1584   0.741E-02    0.402E-02
DAV:   6    -0.380352237989E+02   -0.67704E-05   -0.72185E-06  1472   0.251E-02    0.149E-02
DAV:   7    -0.380352243006E+02   -0.50163E-06   -0.66017E-07  1024   0.153E-02
   1 F= -.38035224E+02 E0= -.38035224E+02  d E =-.820124E-24

Electric field gradients (V/A^2)
---------------------------------------------------------------------
 ion       V_xx      V_yy      V_zz      V_xy      V_xz      V_yz
---------------------------------------------------------------------
   1      -0.000    -0.000     0.000    60.846    60.855    60.855
   2       0.002    -0.004     0.003   -60.903    60.842   -60.895
   3       0.002     0.002    -0.003    60.835   -60.896   -60.896
   4      -0.004     0.002     0.003   -60.903   -60.895    60.842
   5       0.000     0.000    -0.000    -0.011    -0.010    -0.010
```

For an error bar it is repeated in LAK, on a 6×6×6 mesh of k-points. Its settings, its last cycles and its gradients are:

```
ENCUT = 600
LASPH = True
EDIFF = 1e-06
ISMEAR = 0
SIGMA = 0.03
METAGGA = LAK
LEFG = True

       N       E                     dE             d eps       ncg     rms          rms(c)
DAV:   7    -0.267293181552E+02    0.13998E-05   -0.27453E-06  1424   0.211E-02    0.484E-03
DAV:   8    -0.267293208545E+02   -0.26993E-05   -0.28296E-07  1184   0.618E-03    0.344E-03
DAV:   9    -0.267293207865E+02    0.67930E-07   -0.12206E-07   928   0.681E-03
   1 F= -.26729321E+02 E0= -.26729321E+02  d E =-.208847E-13

Electric field gradients (V/A^2)
---------------------------------------------------------------------
 ion       V_xx      V_yy      V_zz      V_xy      V_xz      V_yz
---------------------------------------------------------------------
   1      -0.000    -0.000     0.000    60.920    60.926    60.926
   2       0.001    -0.003     0.002   -60.968    60.917   -60.961
   3       0.001     0.001    -0.003    60.911   -60.962   -60.962
   4      -0.003     0.001     0.002   -60.968   -60.961    60.917
   5       0.000     0.000    -0.000    -0.009    -0.009    -0.009
```

At F1, atom 1 of the table, the tensor's principal values are -60.84, -60.90 and 121.74 V/Å². As 1 V/Å² is 10²⁰ V/m², Vzz = 12.174×10²¹ V/m², and η = |-6.084 − (-6.090)|/12.174 = 0.00.

| Site | Atoms | Vzz (10²¹ V/m²) | η |
| --- | --- | --- | --- |
| F1 | 4 | +12.174 ± 0.014 | 0.00 ± <0.01 |
| Si1 | 1 | -0.002 ± <0.001 | none |

## Pictures

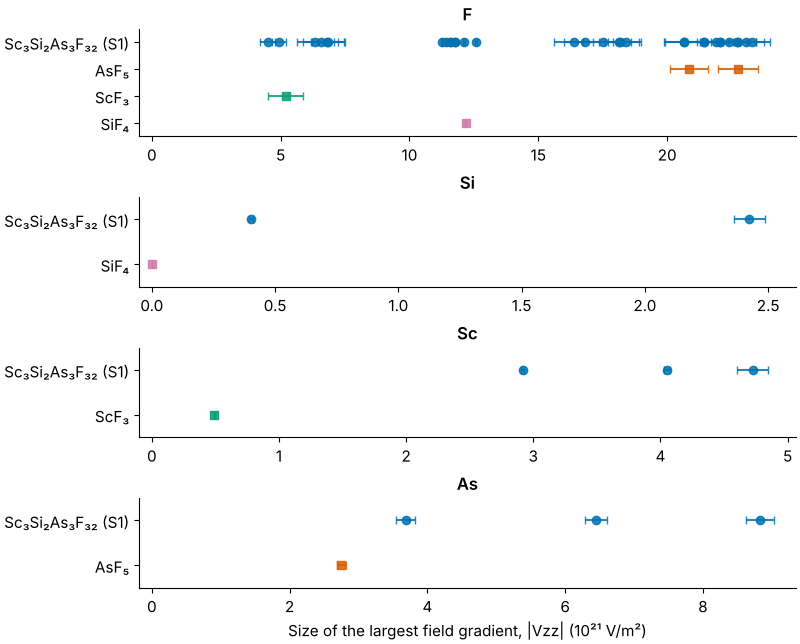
The size of the largest principal field gradient, |Vzz|, at each site of Sc3Si2As3F32 (S1), as circles, and of its competing phases, as squares, in VASP's r²SCAN. A bar is the change to LAK. Each element has its own scale.

## Wall times

Each is the whole time from the start to the converged result. Like runs can differ several times over from one machine to another.

```
VASP, r²SCAN, field gradients, Sc3Si2As3F32 (S1), 40 atoms, 600 eV, 4×3×2 k-points: 12.9 min on 16 virtual CPU cores (AMD EPYC)
VASP, LAK, field gradients, Sc3Si2As3F32 (S1), 40 atoms, 600 eV, 4×3×2 k-points: 9.7 min on 16 virtual CPU cores (AMD EPYC)
VASP, r²SCAN, field gradients, AsF5, 12 atoms, 600 eV, 5×5×4 k-points: 0.68 min on 16 virtual CPU cores (AMD EPYC)
VASP, LAK, field gradients, AsF5, 12 atoms, 600 eV, 5×5×4 k-points: 1.6 min on 16 virtual CPU cores (AMD EPYC)
VASP, r²SCAN, field gradients, ScF3, 8 atoms, 600 eV, 5×5×5 k-points: 1.0 min on 16 virtual CPU cores (AMD EPYC)
VASP, LAK, field gradients, ScF3, 8 atoms, 600 eV, 5×5×5 k-points: 0.95 min on 16 virtual CPU cores (AMD EPYC)
VASP, r²SCAN, field gradients, SiF4, 5 atoms, 600 eV, 6×6×6 k-points: 0.27 min on 16 virtual CPU cores (AMD EPYC)
VASP, LAK, field gradients, SiF4, 5 atoms, 600 eV, 6×6×6 k-points: 1.7 min on 16 virtual CPU cores (AMD EPYC)
```

## Warnings and later runs

These are from the report's output for this calculation, and apply here too.

Warning: VASP freezes the atoms' inner shells, so their response is missing from its field gradients, and from their ±. In tests with a second program, our DFT code, freezing them usually left the gradients too small at As, often by more than such a ±. Any quadrupole coupling, splitting or resonance there would share that error.

Further known sources of error: the PAW files or their frozen cores.
